# The search for the structures of Mg5Zn8Sn5O4F28

The nominal charges in Mg5Zn8Sn5O4F28 are Mg +2, Zn +2, Sn +2, O -2 and F -1. A search relaxed 37731 starts, in cells of up to 50 atoms, and found 4963 distinct states, numbered from the lowest. These energies come from a learned interatomic potential, not from DFT, and are for static structures at zero pressure. They are in meV per atom above the lowest state. A structure is given by its space group, its conventional cell in Å and degrees, and one atom of each site, with its Wyckoff position and fractional coordinates. Wave vectors and meshes refer to the primitive cell that was calculated, which isn't always the one printed. An atom's neighbours are those within 1.2 times the distance of its nearest, with each distance scaled by the two atoms' covalent radii, and any within the sum of those radii.

## The course of the search

Of the states, 24 lie within 5 meV/atom of the lowest, 152 within 10, 843 within 25, 3286 within 50 and 4555 within 100. After the first search, 3 more lineages each began from starts of their own, and then all were merged. Before the merger the first search ended at +19.2 meV/atom, and the others at +7.9, +2.3 and +24.1. No start reached the lowest state directly: it came from changing or reordering another, so a lower state may well exist. Within 50 meV/atom of it, starts reached 3273 states, 2592 of them only once and 143 twice. By the Chao1 estimate about 23319 more in that range were missed.

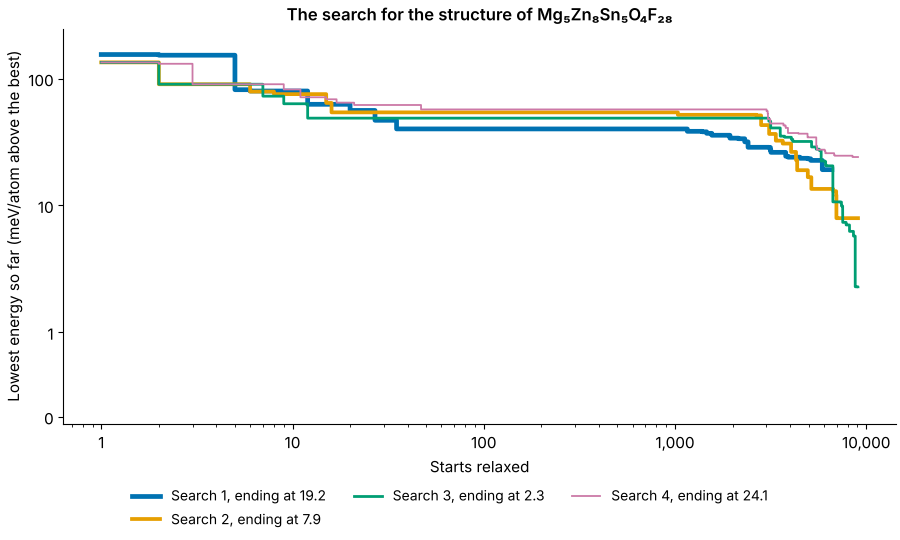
The lowest energy against the number of starts in 4 independent searches, which ended at 19.2, 7.9, 2.3 and 24.1 meV/atom above the lowest state. They were then merged, and 3,960 more starts, not shown, lowered it by 2.3 meV/atom. The energy axis is linear up to 1 meV/atom and logarithmic above.

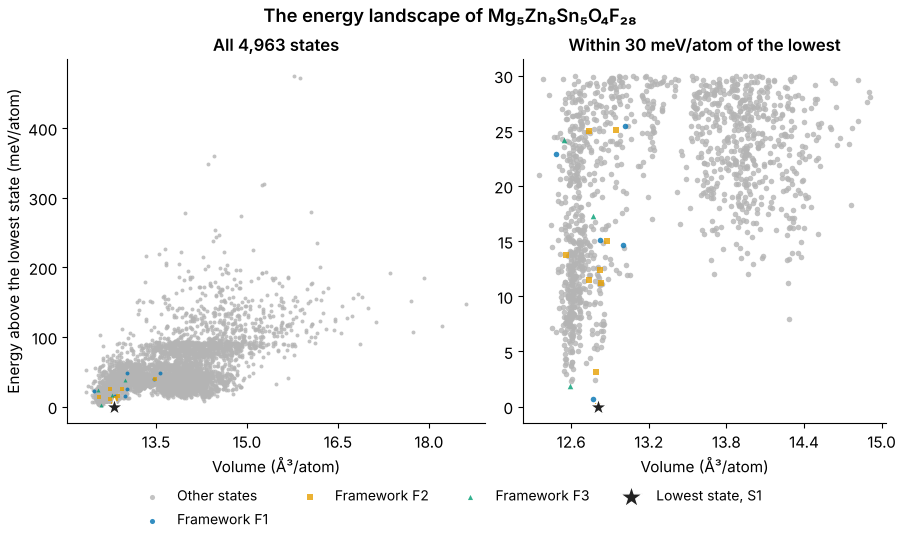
The energy and volume of the 4,963 states that the search relaxed fully, of which 1,272 lie within 30 meV/atom of the lowest. The lowest, S1, has space group P1 and 12.81 Å³/atom. Only the lower starts were followed to the end, so high states are under-counted. A framework's colour marks any state that loosely matches its geometry, in a cell of any size.

## The low-lying structures

S1, with 50 atoms in the cell that was calculated:
P1; a 6.471, b 10.013, c 10.519, α 70.8, β 89.4, γ 84.5
Mg 0.405 0.333 0.203
Mg 0.892 0.340 0.046
Mg 0.448 0.999 0.166
Mg 0.452 0.958 0.890
Mg 0.950 0.001 0.016
Zn 0.935 0.017 0.320
Zn 0.406 0.329 0.885
Zn 0.658 0.650 0.763
Zn 0.671 0.666 0.129
Zn 0.432 0.966 0.468
Zn 0.898 0.357 0.737
Zn 0.878 0.385 0.336
Zn 0.610 0.639 0.443
Sn 0.836 0.022 0.670
Sn 0.229 0.633 0.945
Sn 0.329 0.321 0.563
Sn 0.087 0.680 0.285
Sn 0.198 0.609 0.646
O 0.796 0.594 0.315
O 0.409 0.543 0.822
O 0.364 0.540 0.504
O 0.192 0.374 0.728
F 0.853 0.503 0.110
F 0.863 0.486 0.865
F 0.600 0.333 0.341
F 0.200 0.372 0.043
F 0.402 0.126 0.272
F 0.409 0.117 0.972
F 0.747 0.019 0.160
F 0.932 0.224 0.238
F 0.845 0.803 0.734
F 0.435 0.546 0.119
F 0.593 0.316 0.054
F 0.158 0.959 0.892
F 0.484 0.844 0.090
F 0.478 0.772 0.601
F 0.944 0.208 0.945
F 0.520 0.751 0.901
F 0.181 0.391 0.309
F 0.769 0.562 0.617
F 0.743 0.993 0.886
F 0.714 0.016 0.466
F 0.505 0.007 0.692
F 0.625 0.296 0.750
F 0.913 0.794 0.094
F 0.934 0.808 0.386
F 0.960 0.336 0.534
F 0.484 0.844 0.345
F 0.138 0.001 0.469
F 0.143 0.982 0.171
Mg has 6 F at 1.90–2.07 Å; Zn has 4 to 6 O/F at 1.90–2.28 Å (uncounted ones from 2.21); Sn has 3 or 4 O/F at 2.07–2.39 Å.
Volume 12.81 Å³/atom. Energy 0.0 meV/atom.
By those neighbours, the Mg polyhedra share corners and edges with one another and form chains; the Zn polyhedra share corners and edges with one another and form sheets; the Sn polyhedra share corners and edges with one another and form isolated groups. All the bonds between cations and anions together form a three-dimensional network.

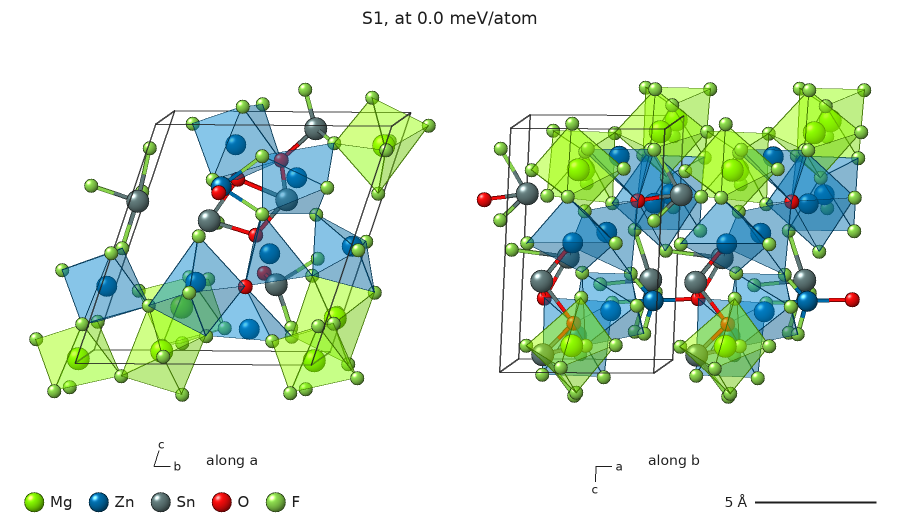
S1, at 0.0 meV/atom, seen along a (left) and along b (right), with its conventional cell outlined. Polyhedra are drawn round Mg and Zn where four to nine neighbours enclose it.

S2, with 50 atoms in the cell that was calculated:
P1; a 6.477, b 10.041, c 10.478, α 70.8, β 89.4, γ 84.4
Mg 0.937 0.018 0.317
Mg 0.894 0.340 0.047
Mg 0.449 0.999 0.165
Mg 0.453 0.959 0.887
Mg 0.950 0.003 0.015
Zn 0.409 0.332 0.206
Zn 0.405 0.330 0.884
Zn 0.659 0.650 0.763
Zn 0.674 0.668 0.129
Zn 0.434 0.966 0.469
Zn 0.897 0.358 0.736
Zn 0.879 0.387 0.335
Zn 0.609 0.640 0.443
Sn 0.838 0.021 0.667
Sn 0.231 0.633 0.945
Sn 0.330 0.322 0.563
Sn 0.088 0.681 0.284
Sn 0.198 0.609 0.646
O 0.798 0.596 0.315
O 0.410 0.544 0.822
O 0.365 0.540 0.504
O 0.191 0.376 0.728
F 0.853 0.502 0.112
F 0.863 0.487 0.865
F 0.601 0.334 0.348
F 0.199 0.374 0.040
F 0.405 0.124 0.273
F 0.410 0.118 0.970
F 0.748 0.021 0.162
F 0.930 0.224 0.240
F 0.846 0.803 0.733
F 0.438 0.551 0.118
F 0.595 0.317 0.052
F 0.158 0.962 0.890
F 0.485 0.846 0.088
F 0.480 0.772 0.600
F 0.944 0.209 0.945
F 0.520 0.754 0.898
F 0.181 0.394 0.311
F 0.770 0.564 0.616
F 0.743 0.995 0.883
F 0.720 0.015 0.461
F 0.507 0.007 0.687
F 0.624 0.298 0.748
F 0.913 0.796 0.092
F 0.938 0.812 0.382
F 0.958 0.336 0.535
F 0.484 0.844 0.344
F 0.139 0.001 0.464
F 0.141 0.986 0.172
Mg has 6 F at 1.90–2.09 Å; Zn has 4 to 6 O/F at 1.90–2.24 Å (uncounted ones from 2.21); Sn has 2 to 4 O/F at 2.07–2.32 Å (uncounted ones from 2.41).
Volume 12.81 Å³/atom. Energy 0.0 meV/atom.
By those neighbours, the Mg polyhedra share corners and edges with one another and form chains; the Zn polyhedra share corners and edges with one another and form a three-dimensional network; the Sn polyhedra share corners and edges with one another and form isolated groups. All the bonds between cations and anions together form a three-dimensional network.

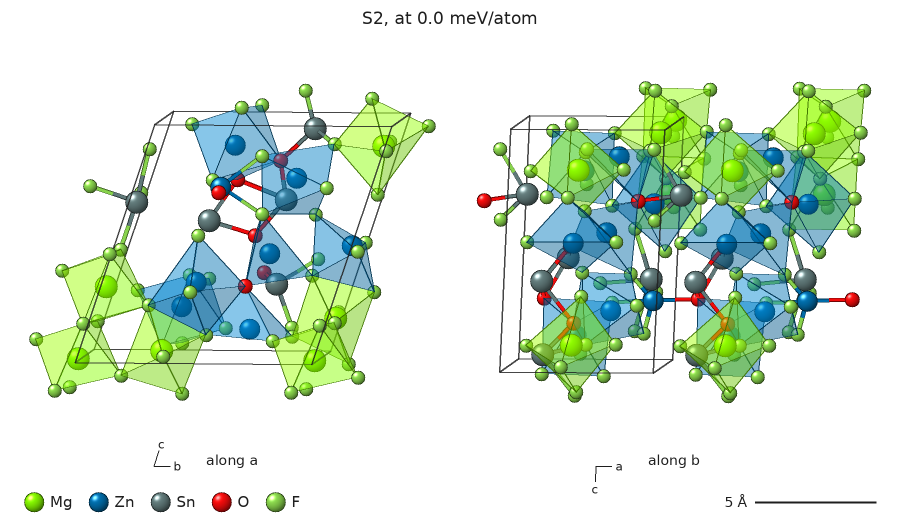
S2, at 0.0 meV/atom, seen along a (left) and along b (right), with its conventional cell outlined. Polyhedra are drawn round Mg and Zn where four to nine neighbours enclose it.

S3, with 50 atoms in the cell that was calculated:
P1; a 6.476, b 10.099, c 10.442, α 69.9, β 89.9, γ 84.8
Mg 0.407 0.326 0.211
Mg 0.892 0.338 0.049
Mg 0.437 0.963 0.475
Mg 0.449 0.997 0.169
Mg 0.946 0.005 0.013
Zn 0.943 0.013 0.320
Zn 0.407 0.330 0.888
Zn 0.662 0.649 0.766
Zn 0.671 0.667 0.120
Zn 0.449 0.960 0.884
Zn 0.898 0.360 0.734
Zn 0.879 0.386 0.337
Zn 0.611 0.641 0.439
Sn 0.844 0.020 0.661
Sn 0.231 0.625 0.951
Sn 0.335 0.324 0.569
Sn 0.086 0.679 0.280
Sn 0.200 0.612 0.645
O 0.795 0.594 0.312
O 0.412 0.543 0.826
O 0.366 0.543 0.504
O 0.192 0.378 0.730
F 0.855 0.499 0.113
F 0.866 0.486 0.867
F 0.607 0.323 0.349
F 0.201 0.373 0.047
F 0.404 0.119 0.281
F 0.407 0.120 0.974
F 0.747 0.018 0.160
F 0.936 0.219 0.241
F 0.851 0.802 0.736
F 0.438 0.539 0.125
F 0.594 0.312 0.060
F 0.153 0.966 0.885
F 0.480 0.843 0.094
F 0.476 0.772 0.607
F 0.941 0.209 0.945
F 0.539 0.743 0.911
F 0.183 0.385 0.315
F 0.769 0.567 0.615
F 0.737 0.002 0.877
F 0.723 0.005 0.465
F 0.505 0.002 0.675
F 0.621 0.303 0.749
F 0.910 0.798 0.087
F 0.939 0.802 0.383
F 0.954 0.336 0.539
F 0.484 0.846 0.352
F 0.143 0.990 0.474
F 0.143 0.981 0.170
Mg has 5 or 6 F at 1.90–2.09 Å; Zn has 4 to 6 O/F at 1.91–2.26 Å (uncounted ones from 2.21); Sn has 2 to 4 O/F at 2.07–2.38 Å (uncounted ones from 2.42).
Volume 12.77 Å³/atom. Energy +0.7 meV/atom.
By those neighbours, the Mg polyhedra share corners and edges with one another and form chains; the Zn polyhedra share corners and edges with one another and form a three-dimensional network; the Sn polyhedra share corners and edges with one another and form isolated groups. All the bonds between cations and anions together form a three-dimensional network.

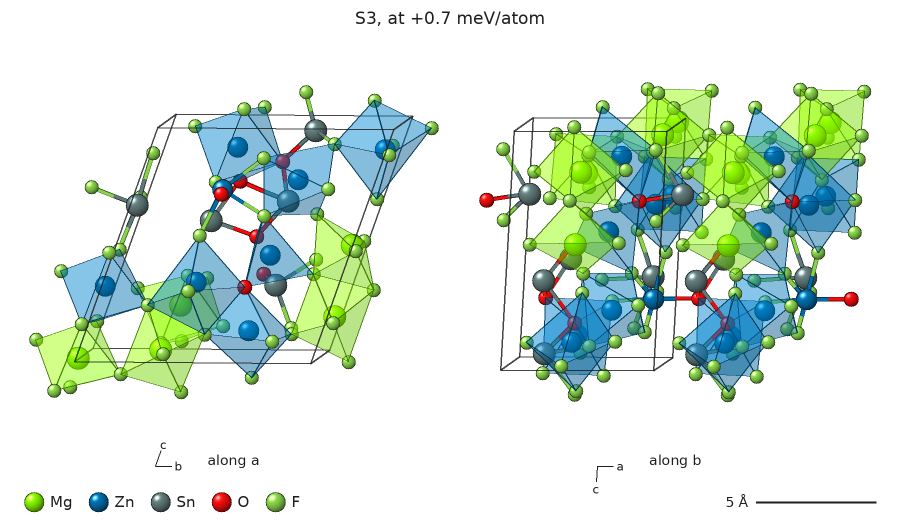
S3, at +0.7 meV/atom, seen along a (left) and along b (right), with its conventional cell outlined. Polyhedra are drawn round Mg and Zn where four to nine neighbours enclose it.

S4, with 50 atoms in the cell that was calculated:
P1; a 6.518, b 9.973, c 10.312, α 70.4, β 89.7, γ 85.7
Mg 0.931 0.002 0.317
Mg 0.896 0.332 0.049
Mg 0.436 0.011 0.161
Mg 0.870 0.376 0.337
Mg 0.938 0.994 0.016
Zn 0.413 0.348 0.199
Zn 0.396 0.339 0.883
Zn 0.670 0.643 0.768
Zn 0.671 0.667 0.110
Zn 0.429 0.976 0.474
Zn 0.444 0.965 0.879
Zn 0.905 0.353 0.727
Zn 0.654 0.681 0.444
Sn 0.854 0.017 0.658
Sn 0.235 0.639 0.948
Sn 0.376 0.324 0.568
Sn 0.224 0.643 0.280
Sn 0.209 0.619 0.632
O 0.410 0.565 0.136
O 0.410 0.550 0.818
O 0.396 0.551 0.480
O 0.196 0.388 0.714
F 0.852 0.486 0.129
F 0.872 0.484 0.869
F 0.594 0.327 0.354
F 0.197 0.370 0.042
F 0.392 0.136 0.273
F 0.398 0.129 0.965
F 0.738 0.024 0.157
F 0.931 0.217 0.250
F 0.860 0.797 0.727
F 0.541 0.752 0.899
F 0.597 0.320 0.049
F 0.149 0.965 0.881
F 0.470 0.852 0.088
F 0.510 0.770 0.592
F 0.940 0.207 0.935
F 0.896 0.788 0.079
F 0.163 0.414 0.325
F 0.788 0.559 0.619
F 0.733 0.007 0.871
F 0.719 0.020 0.454
F 0.502 0.004 0.670
F 0.612 0.310 0.740
F 0.761 0.580 0.318
F 0.887 0.801 0.390
F 0.909 0.320 0.538
F 0.459 0.856 0.340
F 0.134 0.986 0.469
F 0.129 0.991 0.168
Mg has 6 F at 1.89–2.08 Å; Zn has 5 or 6 O/F at 1.91–2.27 Å (uncounted ones from 2.26); Sn has 3 or 4 O/F at 2.07–2.50 Å (uncounted ones from 2.55).
Volume 12.59 Å³/atom. Energy +1.9 meV/atom.
By those neighbours, the Mg polyhedra share corners and edges with one another and form chains; the Zn polyhedra share corners and edges with one another and form a three-dimensional network; the Sn polyhedra share corners and edges with one another and form isolated groups and chains. All the bonds between cations and anions together form a three-dimensional network.

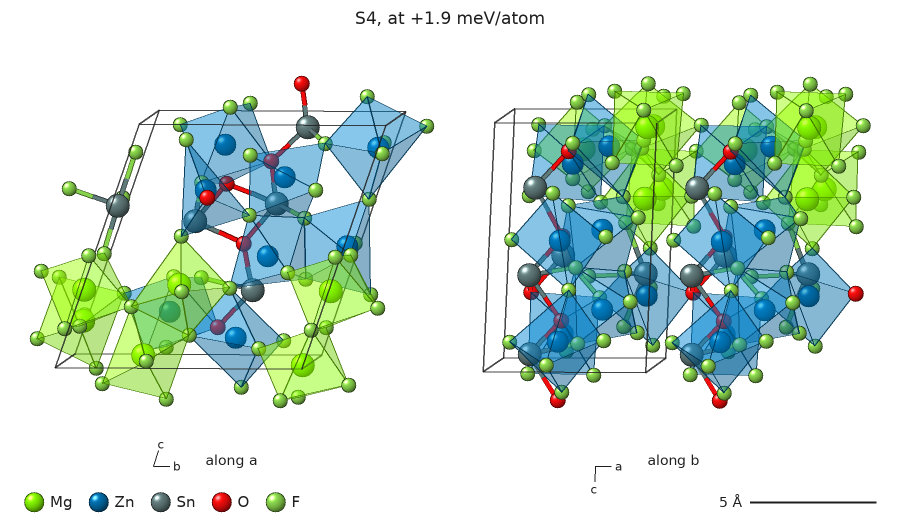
S4, at +1.9 meV/atom, seen along a (left) and along b (right), with its conventional cell outlined. Polyhedra are drawn round Mg and Zn.

S5, with 50 atoms in the cell that was calculated:
P1; a 6.517, b 9.964, c 10.326, α 70.5, β 89.6, γ 85.5
Mg 0.933 0.002 0.318
Mg 0.899 0.331 0.049
Mg 0.439 0.012 0.161
Mg 0.450 0.964 0.883
Mg 0.944 0.992 0.016
Zn 0.416 0.349 0.198
Zn 0.400 0.338 0.883
Zn 0.670 0.645 0.768
Zn 0.673 0.668 0.111
Zn 0.430 0.979 0.473
Zn 0.906 0.355 0.731
Zn 0.873 0.374 0.340
Zn 0.654 0.683 0.446
Sn 0.852 0.019 0.662
Sn 0.235 0.640 0.949
Sn 0.372 0.324 0.569
Sn 0.226 0.643 0.281
Sn 0.210 0.620 0.635
O 0.413 0.566 0.135
O 0.413 0.550 0.819
O 0.394 0.552 0.481
O 0.198 0.388 0.716
F 0.855 0.488 0.127
F 0.872 0.483 0.869
F 0.593 0.325 0.356
F 0.200 0.369 0.042
F 0.395 0.138 0.272
F 0.404 0.127 0.962
F 0.741 0.023 0.158
F 0.934 0.215 0.247
F 0.858 0.799 0.730
F 0.533 0.758 0.897
F 0.599 0.319 0.049
F 0.157 0.962 0.885
F 0.474 0.855 0.086
F 0.510 0.773 0.592
F 0.943 0.206 0.936
F 0.900 0.787 0.081
F 0.170 0.413 0.324
F 0.787 0.560 0.620
F 0.737 0.004 0.875
F 0.719 0.021 0.456
F 0.504 0.007 0.676
F 0.615 0.309 0.739
F 0.755 0.585 0.317
F 0.890 0.800 0.393
F 0.921 0.322 0.541
F 0.462 0.857 0.340
F 0.137 0.988 0.468
F 0.133 0.990 0.169
Mg has 6 F at 1.91–2.06 Å; Zn has 6 O/F at 1.91–2.27 Å; Sn has 3 or 4 O/F at 2.07–2.33 Å.
Volume 12.60 Å³/atom. Energy +2.3 meV/atom.
By those neighbours, the Mg polyhedra share corners and edges with one another and form chains; the Zn polyhedra share corners and edges with one another and form a three-dimensional network; the Sn polyhedra share corners and edges with one another and form isolated groups and chains. All the bonds between cations and anions together form a three-dimensional network.

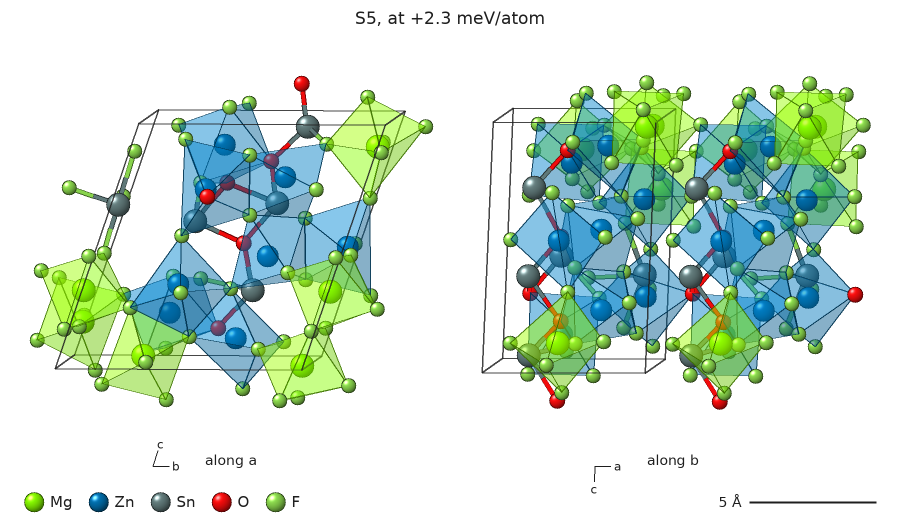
S5, at +2.3 meV/atom, seen along a (left) and along b (right), with its conventional cell outlined. Polyhedra are drawn round Mg and Zn.

S6, with 50 atoms in the cell that was calculated:
P1; a 6.489, b 10.085, c 10.425, α 70.3, β 89.8, γ 84.5
Mg 0.938 0.016 0.316
Mg 0.891 0.340 0.047
Mg 0.664 0.655 0.762
Mg 0.449 0.997 0.167
Mg 0.948 0.006 0.013
Zn 0.411 0.327 0.211
Zn 0.406 0.330 0.885
Zn 0.674 0.670 0.118
Zn 0.434 0.964 0.476
Zn 0.451 0.960 0.883
Zn 0.894 0.364 0.733
Zn 0.879 0.388 0.334
Zn 0.611 0.638 0.439
Sn 0.846 0.022 0.660
Sn 0.231 0.623 0.949
Sn 0.330 0.322 0.567
Sn 0.086 0.682 0.281
Sn 0.202 0.610 0.645
O 0.797 0.597 0.310
O 0.411 0.543 0.823
O 0.369 0.538 0.505
O 0.188 0.378 0.729
F 0.856 0.500 0.113
F 0.856 0.491 0.865
F 0.606 0.327 0.354
F 0.197 0.379 0.040
F 0.404 0.121 0.276
F 0.407 0.121 0.973
F 0.747 0.020 0.161
F 0.931 0.221 0.239
F 0.852 0.805 0.728
F 0.439 0.545 0.123
F 0.593 0.315 0.055
F 0.156 0.966 0.884
F 0.480 0.844 0.090
F 0.476 0.773 0.612
F 0.941 0.211 0.944
F 0.552 0.741 0.906
F 0.182 0.389 0.314
F 0.762 0.571 0.618
F 0.741 0.001 0.877
F 0.723 0.011 0.459
F 0.510 0.005 0.678
F 0.621 0.302 0.746
F 0.913 0.800 0.088
F 0.938 0.810 0.379
F 0.951 0.341 0.536
F 0.484 0.842 0.350
F 0.139 0.997 0.466
F 0.141 0.985 0.171
Mg has 6 O/F at 1.94–2.08 Å; Zn has 4 to 6 O/F at 1.91–2.26 Å (uncounted ones from 2.22); Sn has 2 to 4 O/F at 2.06–2.36 Å.
Volume 12.79 Å³/atom. Energy +2.4 meV/atom.
By those neighbours, the Mg polyhedra share corners and edges with one another and form chains; the Zn polyhedra share corners and edges with one another and form a three-dimensional network; the Sn polyhedra share corners and edges with one another and form isolated groups. All the bonds between cations and anions together form a three-dimensional network.

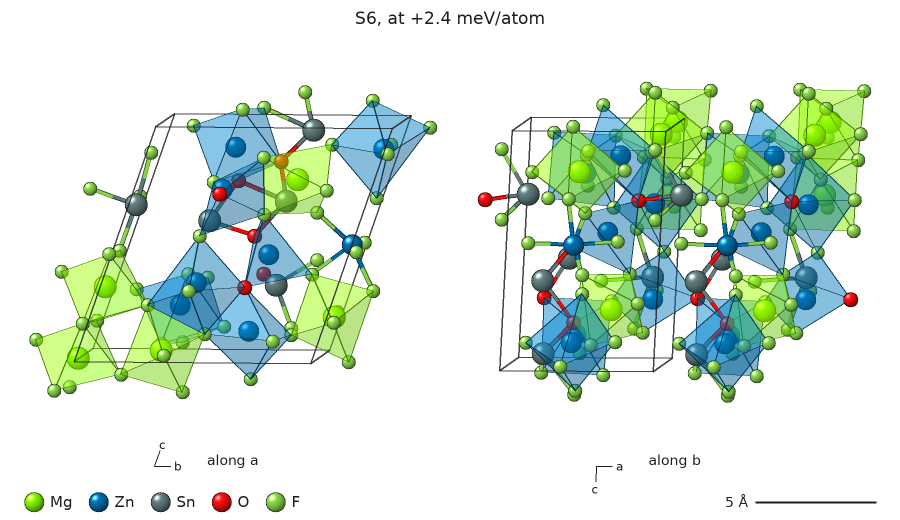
S6, at +2.4 meV/atom, seen along a (left) and along b (right), with its conventional cell outlined. Polyhedra are drawn round Mg and Zn where four to nine neighbours enclose it.

S7, with 50 atoms in the cell that was calculated:
P1; a 6.518, b 10.006, c 10.317, α 69.9, β 89.9, γ 85.8
Mg 0.938 0.999 0.317
Mg 0.900 0.332 0.051
Mg 0.435 0.974 0.471
Mg 0.440 0.011 0.160
Mg 0.941 0.994 0.014
Zn 0.416 0.346 0.200
Zn 0.400 0.340 0.885
Zn 0.672 0.645 0.767
Zn 0.674 0.668 0.109
Zn 0.447 0.967 0.876
Zn 0.907 0.355 0.731
Zn 0.874 0.373 0.341
Zn 0.655 0.682 0.444
Sn 0.856 0.018 0.652
Sn 0.238 0.640 0.948
Sn 0.376 0.325 0.573
Sn 0.228 0.641 0.279
Sn 0.210 0.621 0.633
O 0.415 0.563 0.137
O 0.413 0.551 0.820
O 0.396 0.552 0.480
O 0.198 0.390 0.716
F 0.857 0.488 0.128
F 0.874 0.485 0.870
F 0.596 0.320 0.360
F 0.201 0.369 0.044
F 0.398 0.133 0.277
F 0.402 0.130 0.964
F 0.742 0.023 0.156
F 0.936 0.214 0.249
F 0.862 0.798 0.728
F 0.541 0.755 0.898
F 0.600 0.319 0.051
F 0.152 0.969 0.879
F 0.472 0.852 0.088
F 0.511 0.772 0.591
F 0.942 0.208 0.936
F 0.898 0.790 0.076
F 0.171 0.411 0.327
F 0.790 0.561 0.619
F 0.734 0.011 0.867
F 0.724 0.014 0.453
F 0.503 0.005 0.662
F 0.614 0.313 0.741
F 0.755 0.583 0.316
F 0.893 0.797 0.389
F 0.919 0.321 0.544
F 0.463 0.859 0.341
F 0.141 0.982 0.469
F 0.134 0.990 0.167
Mg has 6 F at 1.91–2.15 Å; Zn has 5 or 6 O/F at 1.92–2.25 Å (uncounted ones from 2.23); Sn has 3 or 4 O/F at 2.07–2.33 Å.
Volume 12.60 Å³/atom. Energy +2.5 meV/atom.
By those neighbours, the Mg polyhedra share corners and edges with one another and form chains; the Zn polyhedra share corners and edges with one another and form a three-dimensional network; the Sn polyhedra share corners and edges with one another and form isolated groups and chains. All the bonds between cations and anions together form a three-dimensional network.

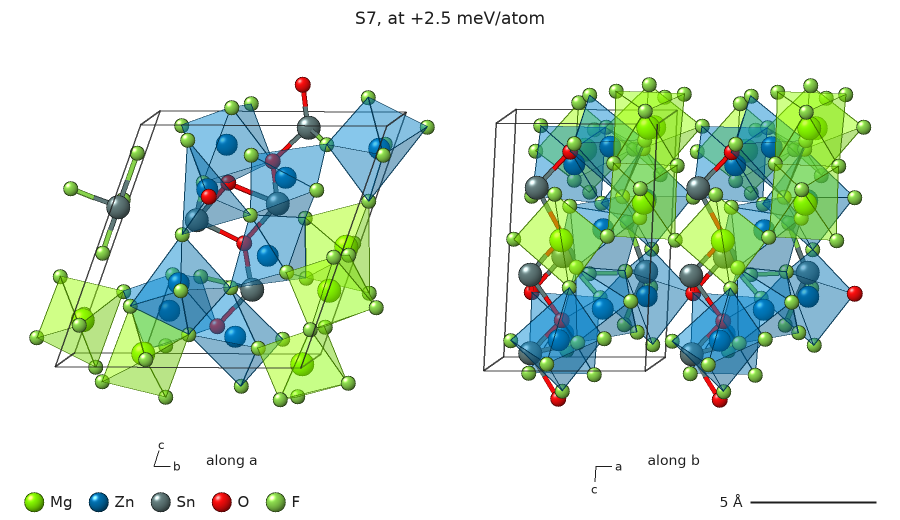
S7, at +2.5 meV/atom, seen along a (left) and along b (right), with its conventional cell outlined. Polyhedra are drawn round Mg and Zn.

S8, with 50 atoms in the cell that was calculated:
P1; a 6.535, b 10.017, c 10.226, α 70.1, β 89.9, γ 85.9
Mg 0.919 0.008 0.320
Mg 0.891 0.338 0.055
Mg 0.429 0.980 0.483
Mg 0.423 0.017 0.165
Mg 0.923 0.002 0.015
Zn 0.405 0.351 0.205
Zn 0.391 0.345 0.890
Zn 0.670 0.650 0.771
Zn 0.665 0.674 0.114
Zn 0.438 0.975 0.873
Zn 0.902 0.360 0.734
Zn 0.866 0.380 0.345
Zn 0.646 0.689 0.448
Sn 0.918 0.017 0.655
Sn 0.236 0.648 0.951
Sn 0.383 0.329 0.577
Sn 0.219 0.647 0.284
Sn 0.206 0.624 0.637
O 0.407 0.569 0.142
O 0.408 0.556 0.824
O 0.394 0.558 0.483
O 0.193 0.395 0.718
F 0.850 0.495 0.131
F 0.871 0.491 0.873
F 0.587 0.330 0.361
F 0.193 0.372 0.049
F 0.389 0.138 0.285
F 0.392 0.136 0.966
F 0.725 0.031 0.159
F 0.926 0.220 0.254
F 0.865 0.803 0.730
F 0.540 0.758 0.902
F 0.592 0.325 0.056
F 0.139 0.972 0.887
F 0.460 0.859 0.090
F 0.511 0.776 0.597
F 0.932 0.214 0.939
F 0.885 0.798 0.079
F 0.163 0.416 0.334
F 0.789 0.565 0.621
F 0.725 0.020 0.859
F 0.719 0.024 0.470
F 0.416 0.007 0.668
F 0.607 0.323 0.746
F 0.753 0.589 0.322
F 0.877 0.808 0.394
F 0.902 0.315 0.551
F 0.451 0.866 0.347
F 0.127 0.984 0.474
F 0.117 0.998 0.171
Mg has 6 F at 1.92–2.11 Å; Zn has 5 or 6 O/F at 1.91–2.25 Å (uncounted ones from 2.24); Sn has 3 or 4 O/F at 2.07–2.45 Å (uncounted ones from 2.54).
Volume 12.56 Å³/atom. Energy +3.0 meV/atom.
By those neighbours, the Mg polyhedra share corners and edges with one another and form chains; the Zn polyhedra share corners and edges with one another and form a three-dimensional network; the Sn polyhedra share corners and edges with one another and form isolated groups and chains. All the bonds between cations and anions together form a three-dimensional network.

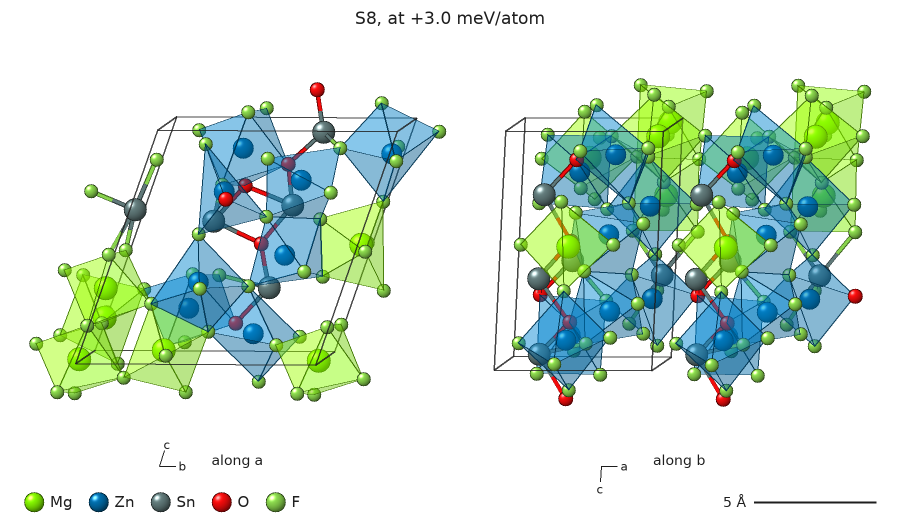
S8, at +3.0 meV/atom, seen along a (left) and along b (right), with its conventional cell outlined. Polyhedra are drawn round Mg and Zn.

S9, with 50 atoms in the cell that was calculated:
P1; a 6.495, b 10.088, c 10.407, α 70.5, β 89.7, γ 84.5
Mg 0.940 0.017 0.318
Mg 0.891 0.339 0.046
Mg 0.436 0.965 0.474
Mg 0.451 0.960 0.882
Mg 0.948 0.006 0.009
Zn 0.406 0.331 0.208
Zn 0.402 0.333 0.884
Zn 0.659 0.651 0.762
Zn 0.673 0.670 0.122
Zn 0.450 0.004 0.164
Zn 0.895 0.362 0.731
Zn 0.877 0.389 0.334
Zn 0.610 0.643 0.438
Sn 0.843 0.020 0.660
Sn 0.230 0.632 0.946
Sn 0.336 0.326 0.565
Sn 0.086 0.683 0.279
Sn 0.198 0.613 0.643
O 0.798 0.597 0.311
O 0.409 0.545 0.822
O 0.367 0.543 0.502
O 0.189 0.381 0.726
F 0.851 0.502 0.110
F 0.861 0.486 0.864
F 0.602 0.332 0.350
F 0.197 0.373 0.041
F 0.404 0.123 0.284
F 0.406 0.122 0.962
F 0.751 0.024 0.159
F 0.930 0.223 0.241
F 0.847 0.803 0.733
F 0.439 0.549 0.118
F 0.592 0.314 0.054
F 0.156 0.964 0.885
F 0.482 0.846 0.086
F 0.475 0.774 0.604
F 0.940 0.211 0.940
F 0.523 0.753 0.899
F 0.180 0.395 0.311
F 0.769 0.569 0.613
F 0.738 0.999 0.877
F 0.723 0.009 0.460
F 0.504 0.006 0.675
F 0.618 0.305 0.744
F 0.909 0.800 0.087
F 0.938 0.811 0.378
F 0.949 0.335 0.537
F 0.484 0.846 0.350
F 0.142 0.994 0.466
F 0.138 0.989 0.169
Mg has 5 or 6 F at 1.90–2.08 Å; Zn has 4 to 6 O/F at 1.92–2.23 Å; Sn has 2 to 4 O/F at 2.07–2.32 Å.
Volume 12.79 Å³/atom. Energy +3.2 meV/atom.
By those neighbours, the Mg polyhedra share corners and edges with one another and form chains; the Zn polyhedra share corners and edges with one another and form a three-dimensional network; the Sn polyhedra share corners and edges with one another and form isolated groups. All the bonds between cations and anions together form a three-dimensional network.

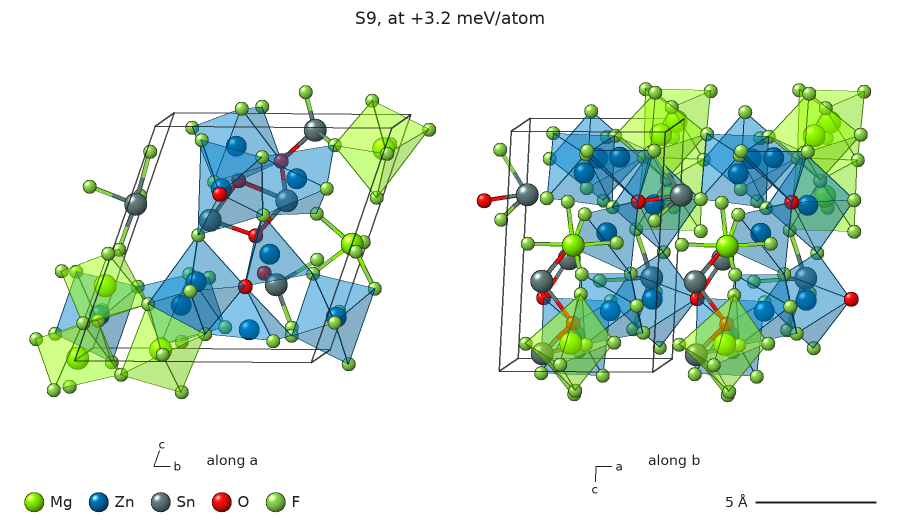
S9, at +3.2 meV/atom, seen along a (left) and along b (right), with its conventional cell outlined. Polyhedra are drawn round Mg and Zn where four to nine neighbours enclose it.

S10, with 50 atoms in the cell that was calculated:
P1; a 6.536, b 9.981, c 10.218, α 70.7, β 89.8, γ 85.7
Mg 0.947 0.997 0.316
Mg 0.918 0.324 0.048
Mg 0.452 0.005 0.161
Mg 0.467 0.958 0.875
Mg 0.953 0.987 0.012
Zn 0.432 0.341 0.197
Zn 0.419 0.331 0.883
Zn 0.695 0.637 0.767
Zn 0.691 0.661 0.109
Zn 0.454 0.973 0.482
Zn 0.928 0.348 0.728
Zn 0.893 0.368 0.339
Zn 0.673 0.678 0.444
Sn 0.938 0.005 0.659
Sn 0.258 0.633 0.947
Sn 0.406 0.316 0.568
Sn 0.246 0.637 0.280
Sn 0.234 0.611 0.632
O 0.433 0.559 0.136
O 0.436 0.542 0.819
O 0.419 0.546 0.478
O 0.220 0.381 0.712
F 0.875 0.482 0.125
F 0.895 0.477 0.868
F 0.613 0.321 0.353
F 0.219 0.359 0.042
F 0.415 0.129 0.277
F 0.421 0.120 0.959
F 0.754 0.018 0.155
F 0.952 0.208 0.248
F 0.888 0.790 0.728
F 0.557 0.750 0.894
F 0.619 0.311 0.049
F 0.170 0.953 0.885
F 0.491 0.849 0.083
F 0.536 0.763 0.593
F 0.960 0.200 0.933
F 0.913 0.783 0.076
F 0.188 0.406 0.326
F 0.814 0.552 0.616
F 0.753 0.002 0.859
F 0.746 0.017 0.466
F 0.452 0.998 0.672
F 0.634 0.307 0.739
F 0.780 0.578 0.317
F 0.905 0.797 0.391
F 0.932 0.302 0.544
F 0.478 0.852 0.341
F 0.153 0.977 0.470
F 0.146 0.986 0.166
Mg has 6 F at 1.92–2.06 Å; Zn has 6 O/F at 1.91–2.25 Å; Sn has 3 or 4 O/F at 2.07–2.46 Å (uncounted ones from 2.53).
Volume 12.54 Å³/atom. Energy +3.2 meV/atom.
By those neighbours, the Mg polyhedra share corners and edges with one another and form chains; the Zn polyhedra share corners and edges with one another and form a three-dimensional network; the Sn polyhedra share corners and edges with one another and form isolated groups and chains. All the bonds between cations and anions together form a three-dimensional network.

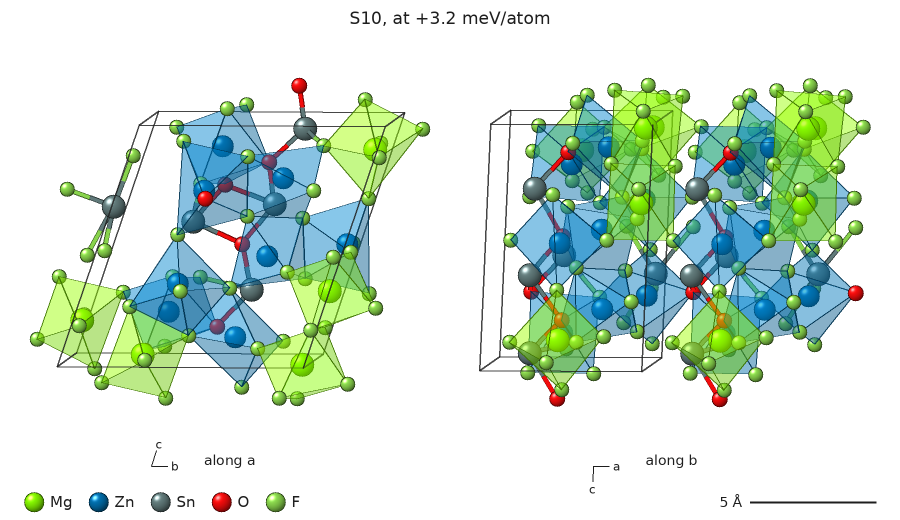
S10, at +3.2 meV/atom, seen along a (left) and along b (right), with its conventional cell outlined. Polyhedra are drawn round Mg and Zn.

S11, with 50 atoms in the cell that was calculated:
P1; a 6.528, b 9.975, c 10.318, α 70.3, β 89.8, γ 85.6
Mg 0.933 0.000 0.317
Mg 0.896 0.332 0.050
Mg 0.436 0.009 0.161
Mg 0.657 0.686 0.446
Mg 0.938 0.993 0.015
Zn 0.412 0.347 0.199
Zn 0.397 0.339 0.884
Zn 0.669 0.643 0.767
Zn 0.670 0.668 0.111
Zn 0.430 0.976 0.472
Zn 0.443 0.966 0.877
Zn 0.902 0.354 0.731
Zn 0.868 0.374 0.341
Sn 0.853 0.017 0.657
Sn 0.236 0.639 0.949
Sn 0.369 0.322 0.572
Sn 0.225 0.640 0.281
Sn 0.207 0.618 0.634
O 0.411 0.563 0.137
O 0.410 0.550 0.818
O 0.389 0.548 0.482
O 0.193 0.388 0.717
F 0.852 0.488 0.129
F 0.870 0.484 0.869
F 0.590 0.322 0.358
F 0.197 0.370 0.042
F 0.393 0.134 0.272
F 0.398 0.129 0.965
F 0.738 0.022 0.157
F 0.931 0.214 0.248
F 0.858 0.797 0.728
F 0.539 0.752 0.898
F 0.597 0.320 0.050
F 0.148 0.967 0.879
F 0.468 0.852 0.086
F 0.517 0.768 0.587
F 0.938 0.207 0.936
F 0.895 0.788 0.078
F 0.166 0.410 0.326
F 0.786 0.558 0.616
F 0.732 0.008 0.869
F 0.719 0.019 0.453
F 0.502 0.001 0.668
F 0.610 0.310 0.741
F 0.743 0.587 0.320
F 0.888 0.799 0.393
F 0.916 0.319 0.543
F 0.465 0.851 0.338
F 0.137 0.984 0.468
F 0.130 0.988 0.168
Mg has 6 O/F at 1.92–2.26 Å; Zn has 6 O/F at 1.91–2.26 Å; Sn has 3 or 4 O/F at 2.07–2.32 Å.
Volume 12.61 Å³/atom. Energy +3.4 meV/atom.
By those neighbours, the Mg polyhedra share corners and edges with one another and form chains; the Zn polyhedra share corners and edges with one another and form a three-dimensional network; the Sn polyhedra share corners and edges with one another and form isolated groups and chains. All the bonds between cations and anions together form a three-dimensional network.

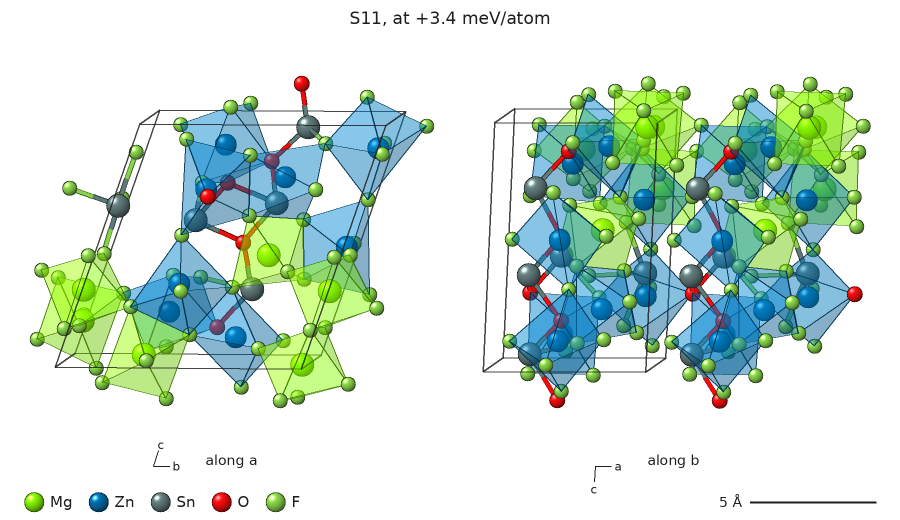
S11, at +3.4 meV/atom, seen along a (left) and along b (right), with its conventional cell outlined. Polyhedra are drawn round Mg and Zn.

S12, with 50 atoms in the cell that was calculated:
P1; a 6.531, b 9.996, c 10.299, α 70.0, β 89.9, γ 85.6
Mg 0.939 0.001 0.321
Mg 0.900 0.332 0.052
Mg 0.437 0.974 0.474
Mg 0.442 0.013 0.163
Mg 0.874 0.377 0.340
Zn 0.416 0.347 0.202
Zn 0.400 0.340 0.886
Zn 0.673 0.644 0.769
Zn 0.672 0.667 0.111
Zn 0.449 0.967 0.877
Zn 0.909 0.355 0.728
Zn 0.658 0.682 0.445
Zn 0.945 0.994 0.016
Sn 0.861 0.018 0.654
Sn 0.237 0.640 0.949
Sn 0.382 0.326 0.572
Sn 0.227 0.643 0.281
Sn 0.212 0.621 0.633
O 0.413 0.565 0.138
O 0.413 0.551 0.821
O 0.399 0.553 0.481
O 0.200 0.390 0.716
F 0.854 0.486 0.132
F 0.875 0.485 0.872
F 0.599 0.325 0.357
F 0.201 0.369 0.046
F 0.399 0.134 0.280
F 0.402 0.130 0.965
F 0.743 0.026 0.161
F 0.937 0.217 0.254
F 0.725 0.015 0.455
F 0.542 0.754 0.900
F 0.600 0.319 0.052
F 0.156 0.966 0.876
F 0.476 0.854 0.089
F 0.512 0.771 0.593
F 0.945 0.211 0.935
F 0.900 0.786 0.078
F 0.165 0.415 0.328
F 0.792 0.561 0.620
F 0.862 0.798 0.729
F 0.502 0.005 0.664
F 0.734 0.011 0.866
F 0.615 0.314 0.742
F 0.762 0.581 0.319
F 0.894 0.798 0.390
F 0.912 0.322 0.541
F 0.466 0.860 0.343
F 0.143 0.981 0.472
F 0.137 0.992 0.172
Mg has 6 F at 1.89–2.12 Å; Zn has 5 or 6 O/F at 1.92–2.29 Å (uncounted ones from 2.28); Sn has 3 or 4 O/F at 2.07–2.35 Å.
Volume 12.60 Å³/atom. Energy +3.7 meV/atom.
By those neighbours, the Mg polyhedra share corners and edges with one another and form chains; the Zn polyhedra share corners and edges with one another and form a three-dimensional network; the Sn polyhedra share corners and edges with one another and form isolated groups and chains. All the bonds between cations and anions together form a three-dimensional network.

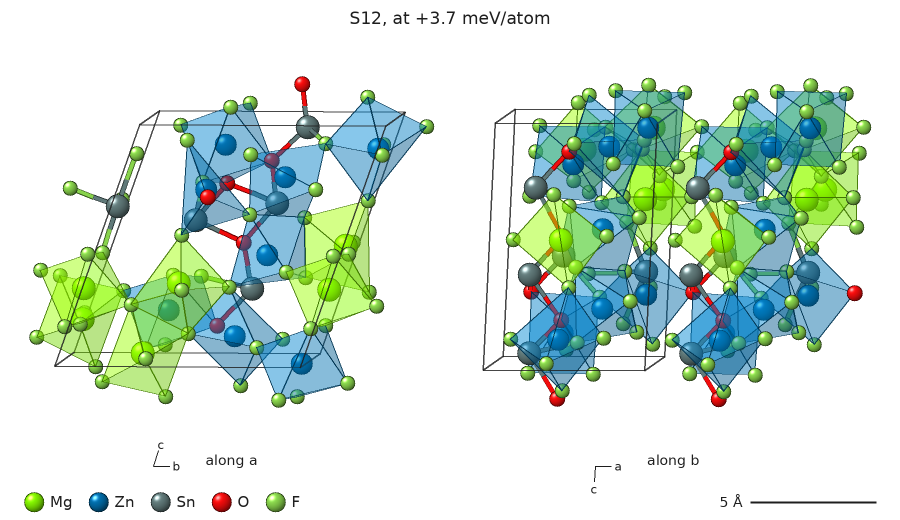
S12, at +3.7 meV/atom, seen along a (left) and along b (right), with its conventional cell outlined. Polyhedra are drawn round Mg and Zn.

S13, with 50 atoms in the cell that was calculated:
P1; a 6.545, b 10.002, c 10.213, α 70.3, β 89.9, γ 85.8
Mg 0.918 0.001 0.315
Mg 0.889 0.329 0.048
Mg 0.429 0.971 0.476
Mg 0.423 0.009 0.158
Mg 0.863 0.374 0.335
Zn 0.403 0.344 0.198
Zn 0.390 0.336 0.882
Zn 0.669 0.642 0.764
Zn 0.661 0.664 0.107
Zn 0.438 0.965 0.866
Zn 0.902 0.352 0.723
Zn 0.646 0.680 0.440
Zn 0.922 0.992 0.009
Sn 0.921 0.008 0.650
Sn 0.232 0.638 0.944
Sn 0.385 0.320 0.568
Sn 0.216 0.640 0.277
Sn 0.207 0.615 0.629
O 0.403 0.562 0.135
O 0.407 0.547 0.816
O 0.395 0.550 0.475
O 0.193 0.386 0.709
F 0.845 0.483 0.127
F 0.870 0.483 0.867
F 0.588 0.326 0.350
F 0.191 0.363 0.042
F 0.388 0.130 0.279
F 0.391 0.126 0.958
F 0.723 0.025 0.155
F 0.924 0.214 0.251
F 0.864 0.795 0.723
F 0.538 0.749 0.895
F 0.590 0.316 0.048
F 0.140 0.958 0.878
F 0.462 0.852 0.083
F 0.511 0.767 0.590
F 0.932 0.208 0.929
F 0.884 0.785 0.073
F 0.155 0.411 0.325
F 0.788 0.557 0.614
F 0.412 0.999 0.661
F 0.718 0.017 0.464
F 0.723 0.012 0.848
F 0.607 0.315 0.738
F 0.757 0.577 0.316
F 0.875 0.801 0.386
F 0.896 0.309 0.539
F 0.452 0.858 0.340
F 0.128 0.975 0.467
F 0.118 0.992 0.167
Mg has 6 F at 1.89–2.11 Å; Zn has 5 or 6 O/F at 1.92–2.28 Å (uncounted ones from 2.28); Sn has 3 or 4 O/F at 2.07–2.41 Å.
Volume 12.55 Å³/atom. Energy +3.8 meV/atom.
By those neighbours, the Mg polyhedra share corners and edges with one another and form chains; the Zn polyhedra share corners and edges with one another and form a three-dimensional network; the Sn polyhedra share corners and edges with one another and form isolated groups and chains. All the bonds between cations and anions together form a three-dimensional network.

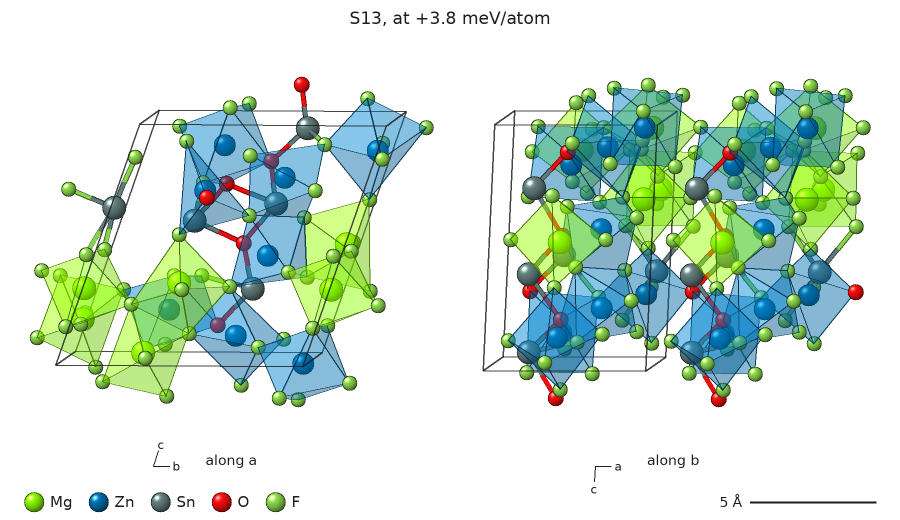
S13, at +3.8 meV/atom, seen along a (left) and along b (right), with its conventional cell outlined. Polyhedra are drawn round Mg and Zn.

S14, with 50 atoms in the cell that was calculated:
P1; a 6.529, b 9.955, c 10.299, α 70.8, β 89.6, γ 85.5
Mg 0.933 0.002 0.319
Mg 0.439 0.013 0.161
Mg 0.449 0.962 0.883
Mg 0.871 0.377 0.338
Mg 0.943 0.990 0.017
Zn 0.413 0.350 0.200
Zn 0.398 0.337 0.881
Zn 0.897 0.325 0.051
Zn 0.669 0.644 0.768
Zn 0.670 0.668 0.111
Zn 0.429 0.978 0.475
Zn 0.905 0.355 0.725
Zn 0.654 0.683 0.445
Sn 0.852 0.017 0.663
Sn 0.232 0.636 0.950
Sn 0.376 0.324 0.566
Sn 0.224 0.645 0.281
Sn 0.209 0.619 0.634
O 0.411 0.566 0.136
O 0.412 0.549 0.819
O 0.395 0.552 0.480
O 0.197 0.388 0.713
F 0.851 0.486 0.130
F 0.873 0.484 0.867
F 0.595 0.329 0.354
F 0.202 0.370 0.042
F 0.393 0.138 0.274
F 0.402 0.126 0.961
F 0.742 0.025 0.158
F 0.934 0.216 0.255
F 0.857 0.798 0.730
F 0.533 0.756 0.898
F 0.593 0.316 0.049
F 0.156 0.957 0.886
F 0.474 0.855 0.087
F 0.509 0.771 0.593
F 0.944 0.203 0.930
F 0.898 0.785 0.083
F 0.163 0.416 0.324
F 0.787 0.560 0.618
F 0.735 0.001 0.876
F 0.718 0.021 0.457
F 0.502 0.006 0.677
F 0.613 0.308 0.738
F 0.760 0.581 0.319
F 0.888 0.801 0.392
F 0.913 0.321 0.537
F 0.462 0.858 0.340
F 0.136 0.986 0.470
F 0.132 0.992 0.169
Mg has 6 F at 1.89–2.07 Å; Zn has 6 O/F at 1.91–2.26 Å; Sn has 3 or 4 O/F at 2.06–2.34 Å.
Volume 12.60 Å³/atom. Energy +3.8 meV/atom.
By those neighbours, the Mg polyhedra share corners and edges with one another and form chains; the Zn polyhedra share corners and edges with one another and form a three-dimensional network; the Sn polyhedra share corners and edges with one another and form isolated groups and chains. All the bonds between cations and anions together form a three-dimensional network.

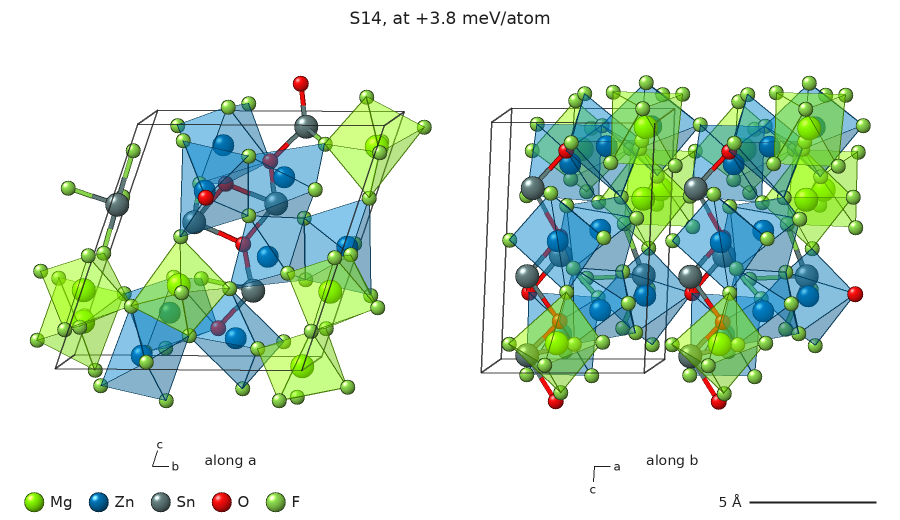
S14, at +3.8 meV/atom, seen along a (left) and along b (right), with its conventional cell outlined. Polyhedra are drawn round Mg and Zn.

S15, with 50 atoms in the cell that was calculated:
P1; a 6.504, b 10.026, c 10.191, α 71.4, β 90.0, γ 85.7
Mg 0.922 0.014 0.316
Mg 0.429 0.006 0.164
Mg 0.442 0.954 0.877
Mg 0.638 0.685 0.447
Mg 0.930 0.988 0.018
Zn 0.385 0.346 0.197
Zn 0.399 0.324 0.896
Zn 0.915 0.329 0.049
Zn 0.689 0.667 0.766
Zn 0.657 0.668 0.108
Zn 0.449 0.974 0.483
Zn 0.883 0.355 0.733
Zn 0.882 0.378 0.345
Sn 0.932 0.005 0.681
Sn 0.203 0.599 0.949
Sn 0.367 0.319 0.532
Sn 0.199 0.631 0.269
Sn 0.095 0.709 0.581
O 0.392 0.570 0.129
O 0.909 0.797 0.699
O 0.178 0.412 0.346
O 0.207 0.379 0.026
F 0.447 0.543 0.826
F 0.862 0.499 0.127
F 0.857 0.485 0.856
F 0.590 0.337 0.351
F 0.611 0.312 0.060
F 0.392 0.129 0.284
F 0.400 0.113 0.963
F 0.733 0.018 0.161
F 0.942 0.217 0.256
F 0.563 0.755 0.896
F 0.595 0.316 0.750
F 0.141 0.950 0.886
F 0.469 0.853 0.083
F 0.523 0.763 0.592
F 0.936 0.197 0.929
F 0.901 0.782 0.084
F 0.438 0.536 0.480
F 0.824 0.573 0.599
F 0.734 0.996 0.863
F 0.727 0.033 0.460
F 0.420 0.995 0.673
F 0.184 0.372 0.725
F 0.746 0.599 0.315
F 0.878 0.807 0.407
F 0.887 0.316 0.553
F 0.468 0.853 0.342
F 0.145 0.957 0.470
F 0.122 0.990 0.171
Mg has 6 F at 1.92–2.05 Å; Zn has 5 or 6 O/F at 1.94–2.25 Å (uncounted ones from 2.34); Sn has 2 to 4 O/F at 2.05–2.48 Å (uncounted ones from 2.39).
Volume 12.56 Å³/atom. Energy +4.0 meV/atom.
By those neighbours, the Mg polyhedra share corners and edges with one another and form chains; the Zn polyhedra share corners and edges with one another and form a three-dimensional network; the Sn polyhedra share corners with one another and form isolated groups. All the bonds between cations and anions together form a three-dimensional network.

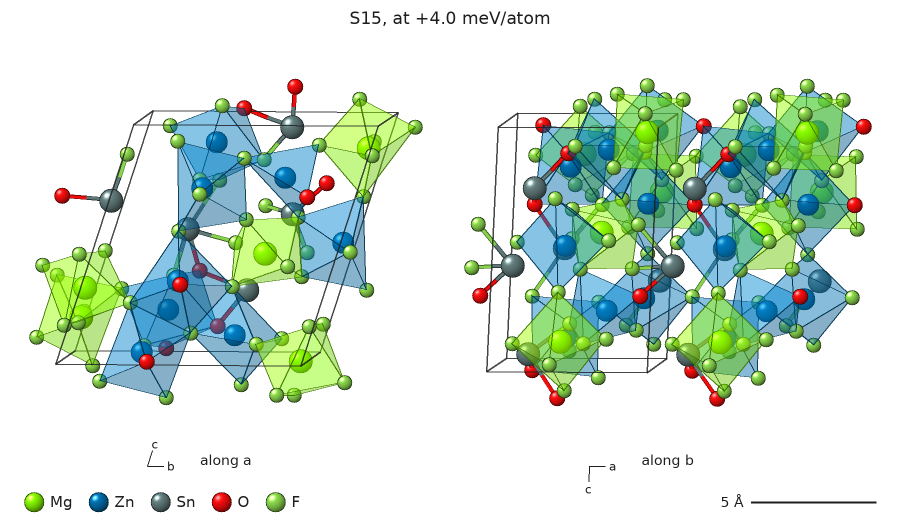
S15, at +4.0 meV/atom, seen along a (left) and along b (right), with its conventional cell outlined. Polyhedra are drawn round Mg and Zn.

S16, with 50 atoms in the cell that was calculated:
P1; a 6.493, b 10.216, c 10.221, α 70.5, β 89.7, γ 84.3
Mg 0.932 0.021 0.313
Mg 0.889 0.338 0.047
Mg 0.442 0.011 0.162
Mg 0.459 0.950 0.887
Mg 0.947 0.011 0.007
Zn 0.390 0.332 0.211
Zn 0.391 0.334 0.890
Zn 0.662 0.654 0.780
Zn 0.669 0.673 0.105
Zn 0.431 0.967 0.483
Zn 0.887 0.363 0.724
Zn 0.861 0.394 0.336
Zn 0.643 0.679 0.436
Sn 0.861 0.014 0.659
Sn 0.257 0.655 0.944
Sn 0.358 0.306 0.573
Sn 0.073 0.684 0.281
Sn 0.201 0.607 0.641
O 0.787 0.605 0.304
O 0.396 0.546 0.818
O 0.539 0.740 0.913
O 0.188 0.387 0.712
F 0.852 0.494 0.117
F 0.860 0.484 0.862
F 0.590 0.319 0.053
F 0.171 0.391 0.332
F 0.395 0.126 0.282
F 0.404 0.124 0.962
F 0.742 0.031 0.154
F 0.924 0.222 0.246
F 0.872 0.799 0.719
F 0.420 0.541 0.135
F 0.194 0.351 0.047
F 0.160 0.969 0.881
F 0.478 0.856 0.093
F 0.503 0.764 0.597
F 0.934 0.214 0.930
F 0.429 0.527 0.505
F 0.589 0.328 0.359
F 0.792 0.569 0.610
F 0.740 0.999 0.875
F 0.721 0.015 0.457
F 0.500 0.001 0.674
F 0.601 0.308 0.739
F 0.922 0.805 0.091
F 0.904 0.816 0.374
F 0.912 0.318 0.545
F 0.469 0.856 0.344
F 0.133 0.986 0.473
F 0.133 0.995 0.169
Mg has 6 O/F at 1.93–2.16 Å; Zn has 4 to 6 O/F at 1.93–2.25 Å (uncounted ones from 2.25); Sn has 3 or 4 O/F at 2.07–2.36 Å.
Volume 12.71 Å³/atom. Energy +4.0 meV/atom.
By those neighbours, the Mg polyhedra share corners and edges with one another and form chains; the Zn polyhedra share corners and edges with one another and form a three-dimensional network; the Sn polyhedra share corners and edges with one another and form isolated groups. All the bonds between cations and anions together form a three-dimensional network.

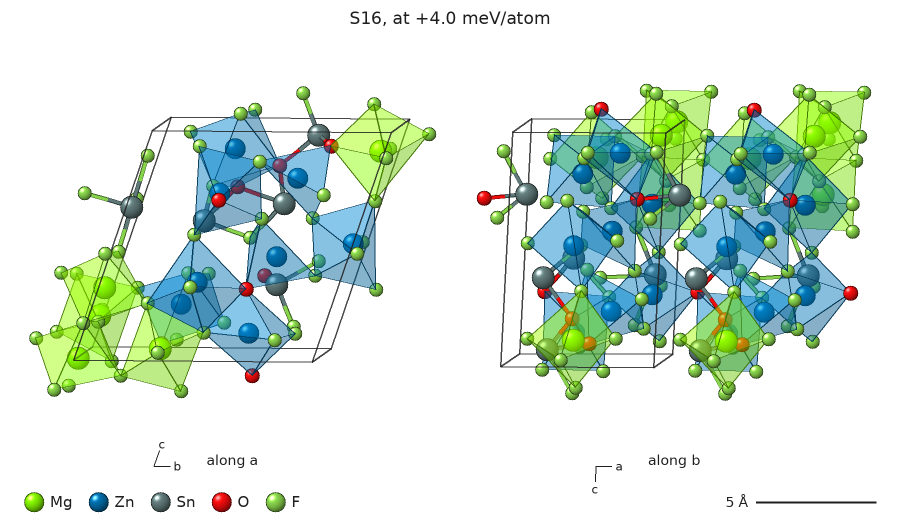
S16, at +4.0 meV/atom, seen along a (left) and along b (right), with its conventional cell outlined. Polyhedra are drawn round Mg and Zn.

S17, with 50 atoms in the cell that was calculated:
P1; a 6.531, b 9.996, c 10.294, α 70.2, β 89.9, γ 85.7
Mg 0.942 0.000 0.320
Mg 0.439 0.974 0.473
Mg 0.444 0.013 0.161
Mg 0.877 0.377 0.339
Mg 0.944 0.992 0.015
Zn 0.419 0.347 0.203
Zn 0.403 0.339 0.884
Zn 0.903 0.326 0.052
Zn 0.675 0.644 0.768
Zn 0.676 0.668 0.110
Zn 0.450 0.965 0.877
Zn 0.911 0.355 0.727
Zn 0.659 0.682 0.444
Sn 0.861 0.017 0.655
Sn 0.240 0.636 0.950
Sn 0.383 0.325 0.570
Sn 0.230 0.643 0.279
Sn 0.214 0.621 0.633
O 0.417 0.564 0.138
O 0.417 0.550 0.820
O 0.401 0.553 0.480
O 0.203 0.389 0.714
F 0.858 0.487 0.132
F 0.880 0.485 0.868
F 0.603 0.324 0.357
F 0.208 0.371 0.044
F 0.401 0.133 0.279
F 0.404 0.129 0.964
F 0.746 0.025 0.157
F 0.941 0.215 0.257
F 0.865 0.797 0.728
F 0.545 0.753 0.899
F 0.599 0.316 0.052
F 0.156 0.964 0.881
F 0.477 0.853 0.090
F 0.514 0.771 0.592
F 0.948 0.206 0.931
F 0.901 0.788 0.079
F 0.169 0.414 0.327
F 0.793 0.560 0.619
F 0.737 0.008 0.870
F 0.727 0.014 0.455
F 0.505 0.004 0.665
F 0.617 0.312 0.740
F 0.765 0.580 0.319
F 0.895 0.798 0.389
F 0.917 0.321 0.540
F 0.468 0.860 0.342
F 0.145 0.980 0.471
F 0.137 0.992 0.168
Mg has 6 F at 1.89–2.14 Å; Zn has 5 or 6 O/F at 1.92–2.26 Å (uncounted ones from 2.25); Sn has 3 or 4 O/F at 2.06–2.35 Å.
Volume 12.60 Å³/atom. Energy +4.0 meV/atom.
By those neighbours, the Mg polyhedra share corners and edges with one another and form chains; the Zn polyhedra share corners and edges with one another and form a three-dimensional network; the Sn polyhedra share corners and edges with one another and form isolated groups and chains. All the bonds between cations and anions together form a three-dimensional network.

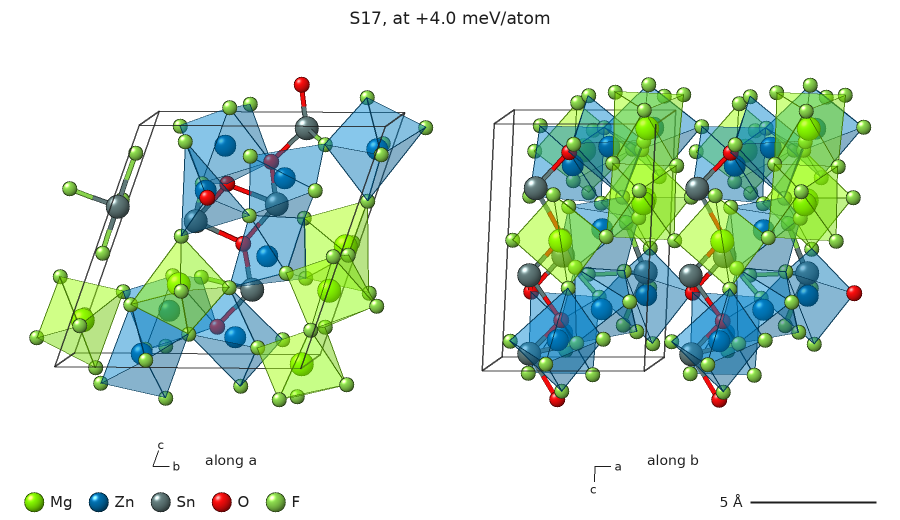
S17, at +4.0 meV/atom, seen along a (left) and along b (right), with its conventional cell outlined. Polyhedra are drawn round Mg and Zn.

S21, with 50 atoms in the cell that was calculated:
P1; a 6.499, b 9.977, c 10.492, α 70.8, β 88.0, γ 82.8
Mg 0.938 0.021 0.312
Mg 0.885 0.343 0.042
Mg 0.457 0.012 0.158
Mg 0.481 0.956 0.892
Mg 0.969 0.001 0.017
Zn 0.383 0.358 0.194
Zn 0.396 0.338 0.887
Zn 0.652 0.646 0.763
Zn 0.619 0.637 0.151
Zn 0.439 0.980 0.455
Zn 0.903 0.353 0.728
Zn 0.864 0.376 0.350
Zn 0.670 0.683 0.439
Sn 0.870 0.007 0.668
Sn 0.214 0.658 0.942
Sn 0.395 0.305 0.577
Sn 0.101 0.657 0.289
Sn 0.203 0.612 0.641
O 0.360 0.572 0.123
O 0.398 0.550 0.812
O 0.199 0.382 0.709
O 0.799 0.592 0.312
F 0.839 0.513 0.097
F 0.860 0.481 0.856
F 0.577 0.353 0.339
F 0.187 0.360 0.035
F 0.409 0.140 0.267
F 0.426 0.123 0.964
F 0.757 0.028 0.156
F 0.916 0.230 0.239
F 0.849 0.791 0.717
F 0.513 0.758 0.886
F 0.588 0.327 0.045
F 0.186 0.965 0.892
F 0.514 0.848 0.088
F 0.506 0.779 0.584
F 0.941 0.210 0.931
F 0.982 0.792 0.105
F 0.452 0.530 0.517
F 0.161 0.384 0.334
F 0.802 0.565 0.612
F 0.775 0.978 0.888
F 0.719 0.029 0.459
F 0.532 0.022 0.693
F 0.612 0.299 0.744
F 0.906 0.816 0.380
F 0.887 0.302 0.552
F 0.482 0.857 0.334
F 0.143 0.000 0.457
F 0.151 0.001 0.169
Mg has 6 F at 1.91–2.07 Å; Zn has 4 to 6 O/F at 1.91–2.22 Å; Sn has 3 or 4 O/F at 2.03–2.37 Å.
Volume 12.75 Å³/atom. Energy +4.4 meV/atom.
By those neighbours, the Mg polyhedra share corners and edges with one another and form chains; the Zn polyhedra share corners and edges with one another and form a three-dimensional network; the Sn polyhedra share corners and edges with one another and form isolated groups. All the bonds between cations and anions together form a three-dimensional network.

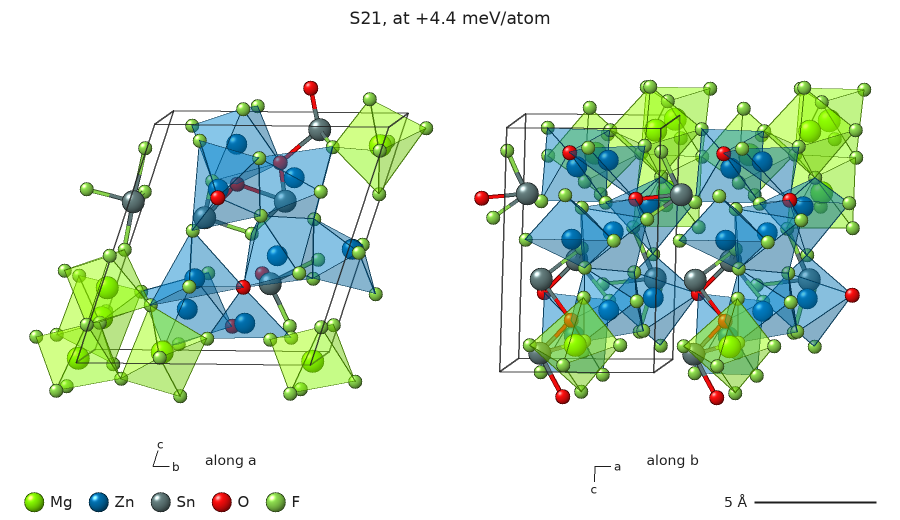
S21, at +4.4 meV/atom, seen along a (left) and along b (right), with its conventional cell outlined. Polyhedra are drawn round Mg and Zn.

The lowest state's formation energy from the elements is -2.724 eV per atom. It lies at +73.4 meV/atom against the lowest mixture of the competing phases that were tried. At 0 K in this potential, Mg5Zn8Sn5O4F28 is unstable against decomposition into MgF2, SnF2, ZnF2, SnO2 and Sn. In this potential, at 100 and 200 K Mg5Zn8Sn5O4F28 is unstable, and would split into MgF2, Sn, Sn4OF6, SnO2 and ZnF2; at 300, 450 and 600 K it is unstable, and would split into MgF2, Sn, Sn2OF2, SnO2 and ZnF2; at 750 and 900 K it is unstable, and would split into MgF2, Sn2OF2, ZnF2 and ZnO.
